# Polymorphs under pressure: GdHoScSnBr11, polymorph F1

DFT here is VASP in r²SCAN+rVV10.

The nominal charges in GdHoScSnBr11 are Gd +3, Ho +3, Sc +3, Sn +2 and Br -1.

## The polymorphs of GdHoScSnBr11 under pressure

Pressure favours the denser polymorph, since its free energy rises at a rate equal to its volume. All are counted from F1, which has the lowest free energy at 300 K among those calculated in DFT, though it need not have the lowest static energy. To first order, one that lies ΔF above it and differs in volume by ΔV overtakes it at P = −ΔF/ΔV, where one GPa times one Å³ is 6.2415 meV. The static energy ΔE gives a second estimate, without vibrations or the orderings' entropy.

No new runs are needed for this. A static energy is that of the polymorph's lowest state, as it was relaxed for the ranking in r²SCAN+rVV10 without a U and with spins started parallel, with the 4f shell of Ho in the core, with no spin–orbit coupling, and a volume is the mean over its states by their shares at 300 K. The free energies are those of the polymorphs' ranking, which adds the learned potential's harmonic vibrations and the orderings' entropy to DFT's energies. A relaxation settles a volume only roughly, so a ΔV within a chosen 0.5%, here 0.154 Å³/atom, is taken to leave the crossing unresolved.

| polymorph | volume (Å³/atom) | ΔV (Å³/atom) | ΔF at 300 K (meV/atom) | static ΔE (meV/atom) | crossing at 300 K (GPa) | static crossing (GPa) |
| --- | --- | --- | --- | --- | --- | --- |
| F1 | 30.849 | 0.000 | 0.00 | 0.00 | — | — |
| S382 | 32.919 | +2.070 | +10.62 | +12.77 | none | none |
| S354 | 30.100 | -0.749 | +12.67 | +8.54 | 2.71 | 1.83 |
| S347 | 29.836 | -1.013 | +12.85 | +9.13 | 2.03 | 1.44 |
| S400 | 31.445 | +0.596 | +13.27 | +11.90 | none | none |
| S474 | 31.459 | +0.610 | +13.35 | +12.14 | none | none |
| S374 | 30.660 | -0.189 | +16.12 | +12.75 | above 3.6 | above 3.6 |
| S373 | 30.910 | +0.061 | +16.33 | +12.94 | unresolved | unresolved |
| S789 | 31.307 | +0.458 | +19.34 | +17.81 | none | none |
| S978 | 30.709 | -0.140 | +21.04 | +19.10 | unresolved | unresolved |

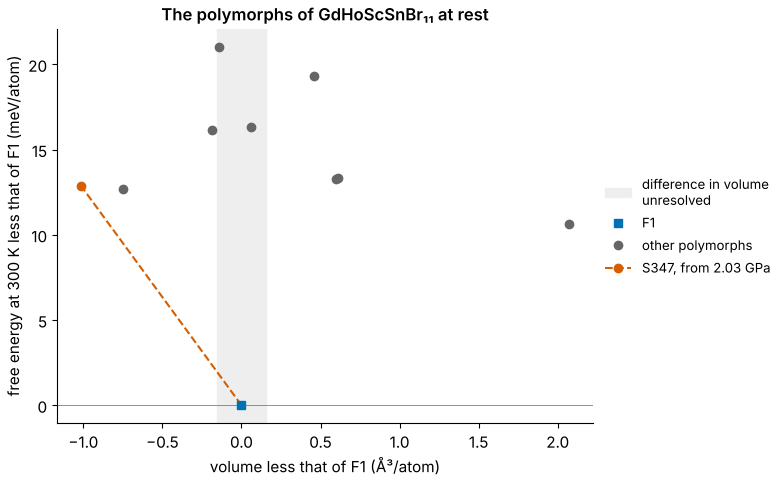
Each polymorph's free energy at 300 K against its static volume, both counted from those of F1. Pressure favours the points to the left. A dashed line leads to each polymorph that takes over, and its steepness is proportional to the pressure at which it does.

First order neglects that two polymorphs may compress differently, so it holds only at a pressure that is small beside the bulk modulus. That of F1's main ordering is 18.2 GPa, and the order is followed to a fifth of it, 3.6 GPa. At 300 K, S347 takes over from F1 at 12.85/(1.013 × 6.2415) = 2.03 GPa. Moving their difference in volume by 0.154 either way makes that 1.76 to 2.40 GPa, and each meV per atom of error in their free energies moves it by 0.16 GPa.

warning: A takeover at over about a twelfth of the bulk modulus can be far off in first order, or not happen at all. The less dense polymorph is often the softer, so the difference in volume shrinks under pressure, which no range here covers.

### How far to trust it

The thermal terms are the learned potential's and harmonic, which is poor for a polymorph with soft modes, and nothing here measures their error. The volumes are static ones at rest, so thermal expansion is left out. Only polymorphs that were calculated in DFT are compared, so a denser one that is high at rest would be missed, and so would decomposition into other compounds. The first-order comparison has no U, whose effect on that order wasn't calculated.
